# The melt: density, structure, diffusion, conductivity and viscosity: YScAl16Hg2O28, polymorph F2

The nominal charges in YScAl16Hg2O28 are Y +3, Sc +3, Al +3, Hg +1 and O -2.

Classical molecular dynamics of the melt in a learned interatomic potential, with diffusion from mean squared displacements and viscosity from the Green–Kubo relation. A melt has no memory of a polymorph, so this holds for the composition. The box holds 384 atoms for 82 ps, so the melt cannot part into two liquids or lose a gas as a real one might, and diffusion in so small a box is somewhat too slow. The nuclei are classical, and the potential has no explicit electrons.

A box of 384 atoms was melted at 3120 K and drawn out into a cube. Copies were run at 1.05, 1.2 and 1.35 times 2310 K, from which a slab of polymorph F2 showed signs of melting beside its melt in the runs on the crystal. The melting point may lie well below that. Each settled for 12 ps and was measured for 20 ps at zero pressure, and then ran for 50 ps at its mean volume with a weak thermostat. The time step was 2 fs.

A run is left out if it swelled to over 2.5 times the volume of the crystal at rest, as when something boils off, or if its volume drifted steadily by over 6% from the first three tenths of the measured stretch to the last three. So is any run hotter than one that swelled.

| T (K) | Volume over the crystal's | Drift (%) | Kept |
| --- | --- | --- | --- |
| 2430 | 1.25 ± 0.01 | 0.8 | yes |
| 2770 | 1.28 ± 0.02 | 1.6 | yes |
| 3120 | 1.33 ± 0.01 | 1.1 | yes |

## Density and heat capacity

The enthalpy is measured from the crystal at rest, whose volume is 10.40 Å³ per atom. Errors are from five blocks, and are doubled, since a melt's blocks are correlated. The density is 1.66054 × 29.473/V, where 29.473 is the mean atomic mass.

| T set (K) | T found (K) | Enthalpy (meV/atom) | V (Å³/atom) | Density (g/cm³) |
| --- | --- | --- | --- | --- |
| 2430 | 2432 | 826.8 ± 17.3 | 12.97 ± 0.14 | 3.773 ± 0.040 |
| 2770 | 2778 | 953.5 ± 19.8 | 13.35 ± 0.17 | 3.666 ± 0.047 |
| 3120 | 3144 | 1092.5 ± 12.7 | 13.79 ± 0.05 | 3.549 ± 0.013 |

A melt that is still settling, or boiling, shows a drift. These are successive tenths of each measured stretch, as the enthalpy and V.

| Tenth | 2430 K | 2770 K | 3120 K |
| --- | --- | --- | --- |
| 1 | 855.8, 13.15 | 953.5, 13.16 | 1103.9, 13.75 |
| 2 | 850.6, 12.95 | 941.7, 13.46 | 1071.7, 13.76 |
| 3 | 814.7, 12.75 | 950.8, 13.30 | 1048.5, 13.54 |
| 4 | 798.1, 12.69 | 964.1, 13.39 | 1123.3, 13.90 |
| 5 | 800.3, 12.99 | 951.5, 13.29 | 1121.1, 13.80 |
| 6 | 822.2, 12.95 | 911.5, 13.15 | 1113.5, 13.78 |
| 7 | 814.0, 13.10 | 929.3, 13.17 | 1103.4, 13.87 |
| 8 | 835.0, 13.15 | 953.7, 13.22 | 1076.1, 13.83 |
| 9 | 848.5, 13.11 | 985.7, 13.61 | 1078.9, 13.82 |
| 10 | 828.8, 12.90 | 992.9, 13.73 | 1084.8, 13.86 |

A straight line's slope is Σ (T − T̄) y / Σ (T − T̄)², with the temperatures found, and its error is from the points' errors or their scatter, whichever is larger. With y = ln V the expansion is 21.81/253539 = 86 ± 16 × 10⁻⁶/K, and with y the enthalpy the heat capacity is 94633/253539 = 0.3732 meV/K per atom, or 4.33 ± 0.35 k.

## Structure

g(r) is the density of one element's atoms at a distance r from another's, over their mean density. It was gathered in steps of 0.05 Å, and is printed in steps of 0.1 Å from the first that isn't empty.

At 2430 K:

| r (Å) | O–O | O–Al | O–Sc | O–Y | O–Hg | Al–Al | Al–Sc | Al–Y | Al–Hg | Sc–Sc | Sc–Y | Sc–Hg | Y–Y | Y–Hg | Hg–Hg |
| --- | --- | --- | --- | --- | --- | --- | --- | --- | --- | --- | --- | --- | --- | --- | --- |
| 1.45 | 0 | 0.02 | 0 | 0 | 0 | 0 | 0 | 0 | 0 | 0 | 0 | 0 | 0 | 0 | 0 |
| 1.55 | 0 | 0.67 | 0 | 0 | 0 | 0 | 0 | 0 | 0 | 0 | 0 | 0 | 0 | 0 | 0 |
| 1.65 | 0 | 3.87 | 0.03 | 0 | 0 | 0 | 0 | 0 | 0 | 0 | 0 | 0 | 0 | 0 | 0 |
| 1.75 | 0 | 6.46 | 0.53 | 0.01 | 0 | 0 | 0 | 0 | 0 | 0 | 0 | 0 | 0 | 0 | 0 |
| 1.85 | 0 | 5.42 | 1.83 | 0.11 | 0.08 | 0 | 0 | 0 | 0 | 0 | 0 | 0 | 0 | 0 | 0 |
| 1.95 | 0 | 3.01 | 3.42 | 0.71 | 0.46 | 0 | 0 | 0 | 0 | 0 | 0 | 0 | 0 | 0 | 0 |
| 2.05 | 0.01 | 1.55 | 4.04 | 1.96 | 0.74 | 0 | 0 | 0 | 0 | 0 | 0 | 0 | 0 | 0 | 0 |
| 2.15 | 0.06 | 0.77 | 3.57 | 3.17 | 0.93 | 0 | 0 | 0 | 0 | 0 | 0 | 0 | 0 | 0 | 0 |
| 2.25 | 0.23 | 0.45 | 2.38 | 3.29 | 0.91 | 0.02 | 0 | 0 | 0 | 0 | 0 | 0 | 0 | 0 | 0.10 |
| 2.35 | 0.60 | 0.31 | 1.76 | 3.01 | 0.81 | 0.06 | 0 | 0 | 0.01 | 0 | 0 | 0 | 0 | 0 | 0.97 |
| 2.45 | 1.10 | 0.25 | 1.20 | 2.37 | 0.77 | 0.27 | 0.01 | 0 | 0.01 | 0 | 0 | 0 | 0 | 0 | 3.53 |
| 2.55 | 1.62 | 0.23 | 0.81 | 1.70 | 0.69 | 0.56 | 0.09 | 0.01 | 0.05 | 0 | 0 | 0 | 0 | 0 | 6.19 |
| 2.65 | 2.01 | 0.24 | 0.69 | 1.10 | 0.68 | 1.01 | 0.42 | 0.10 | 0.13 | 0 | 0 | 0.03 | 0 | 0 | 7.87 |
| 2.75 | 2.28 | 0.25 | 0.52 | 0.96 | 0.62 | 1.41 | 0.73 | 0.22 | 0.23 | 0 | 0 | 0.13 | 0 | 0.03 | 5.70 |
| 2.85 | 2.33 | 0.30 | 0.48 | 0.67 | 0.67 | 1.73 | 1.36 | 0.60 | 0.43 | 0.36 | 0 | 0.30 | 0 | 0.18 | 7.02 |
| 2.95 | 2.20 | 0.36 | 0.38 | 0.56 | 0.61 | 2.09 | 1.93 | 1.10 | 0.64 | 0.34 | 0.17 | 0.60 | 0 | 0.26 | 5.14 |
| 3.05 | 1.91 | 0.44 | 0.43 | 0.49 | 0.65 | 2.34 | 2.10 | 1.73 | 0.83 | 0.43 | 0.48 | 0.46 | 0 | 0.16 | 4.42 |
| 3.15 | 1.58 | 0.55 | 0.41 | 0.55 | 0.68 | 2.39 | 2.35 | 2.08 | 1.00 | 0.69 | 0.60 | 0.58 | 0.10 | 0.42 | 4.39 |
| 3.25 | 1.31 | 0.66 | 0.50 | 0.48 | 0.62 | 2.20 | 2.47 | 2.21 | 1.09 | 1.41 | 0.99 | 0.72 | 0.47 | 0.80 | 4.25 |
| 3.35 | 1.06 | 0.78 | 0.56 | 0.48 | 0.72 | 1.90 | 2.26 | 2.37 | 1.11 | 0.79 | 1.10 | 0.73 | 0.97 | 0.51 | 3.98 |
| 3.45 | 0.86 | 0.90 | 0.70 | 0.56 | 0.72 | 1.51 | 2.19 | 2.36 | 1.13 | 1.99 | 1.33 | 0.81 | 1.25 | 0.58 | 3.44 |
| 3.55 | 0.76 | 1.00 | 0.81 | 0.65 | 0.70 | 1.11 | 2.14 | 2.21 | 1.11 | 1.42 | 1.45 | 0.82 | 1.17 | 0.92 | 3.05 |
| 3.65 | 0.70 | 1.11 | 0.87 | 0.70 | 0.77 | 0.81 | 1.71 | 2.08 | 1.09 | 1.12 | 0.85 | 1.08 | 1.11 | 0.84 | 2.68 |
| 3.75 | 0.64 | 1.18 | 0.96 | 0.76 | 0.76 | 0.65 | 1.41 | 1.72 | 1.06 | 0.99 | 1.13 | 0.74 | 1.69 | 0.74 | 2.72 |
| 3.85 | 0.62 | 1.28 | 1.04 | 0.88 | 0.79 | 0.59 | 1.04 | 1.58 | 0.95 | 0.53 | 1.07 | 0.84 | 1.66 | 0.80 | 2.79 |
| 3.95 | 0.63 | 1.38 | 1.12 | 0.94 | 0.79 | 0.56 | 0.92 | 1.27 | 0.92 | 0.83 | 1.15 | 0.90 | 2.10 | 1.06 | 2.37 |
| 4.05 | 0.63 | 1.45 | 1.22 | 0.99 | 0.80 | 0.56 | 0.75 | 1.01 | 0.85 | 1.15 | 0.73 | 0.76 | 2.17 | 0.81 | 2.45 |
| 4.15 | 0.65 | 1.50 | 1.34 | 1.09 | 0.87 | 0.58 | 0.67 | 0.84 | 0.83 | 1.09 | 0.81 | 0.75 | 1.21 | 0.79 | 2.23 |
| 4.25 | 0.69 | 1.52 | 1.39 | 1.26 | 0.89 | 0.62 | 0.71 | 0.80 | 0.80 | 0.44 | 0.79 | 0.66 | 1.37 | 0.66 | 2.33 |
| 4.35 | 0.74 | 1.47 | 1.43 | 1.30 | 0.91 | 0.70 | 0.70 | 0.68 | 0.80 | 0.89 | 0.68 | 0.67 | 1.62 | 0.62 | 1.99 |
| 4.45 | 0.81 | 1.39 | 1.51 | 1.33 | 0.97 | 0.78 | 0.69 | 0.62 | 0.77 | 0.60 | 0.58 | 0.59 | 1.50 | 0.54 | 2.17 |
| 4.55 | 0.87 | 1.27 | 1.46 | 1.45 | 1.02 | 0.80 | 0.75 | 0.59 | 0.79 | 0.72 | 0.50 | 0.56 | 1.39 | 0.66 | 2.14 |
| 4.65 | 0.95 | 1.15 | 1.45 | 1.44 | 1.01 | 0.85 | 0.74 | 0.61 | 0.76 | 0.36 | 0.69 | 0.76 | 0.78 | 0.57 | 1.94 |
| 4.75 | 1.05 | 1.04 | 1.35 | 1.42 | 0.99 | 0.93 | 0.81 | 0.66 | 0.75 | 0.53 | 0.64 | 0.66 | 0.75 | 0.69 | 1.76 |
| 4.85 | 1.14 | 0.92 | 1.19 | 1.38 | 0.98 | 1.00 | 0.80 | 0.77 | 0.78 | 0.59 | 0.40 | 0.67 | 0.72 | 0.62 | 1.66 |
| 4.95 | 1.19 | 0.83 | 1.10 | 1.27 | 0.95 | 1.03 | 0.90 | 0.70 | 0.78 | 0.69 | 0.53 | 0.69 | 0.89 | 0.60 | 1.81 |
| 5.05 | 1.24 | 0.78 | 1.04 | 1.19 | 0.97 | 1.12 | 0.92 | 0.84 | 0.78 | 0.23 | 0.50 | 0.75 | 0.70 | 0.60 | 1.45 |
| 5.15 | 1.28 | 0.75 | 0.92 | 1.07 | 0.96 | 1.14 | 0.96 | 0.86 | 0.83 | 0.71 | 0.51 | 0.64 | 0.82 | 0.66 | 1.51 |
| 5.25 | 1.29 | 0.74 | 0.81 | 1.00 | 0.92 | 1.20 | 1.11 | 0.95 | 0.86 | 0.93 | 0.58 | 0.79 | 1.08 | 0.64 | 1.66 |
| 5.35 | 1.28 | 0.75 | 0.77 | 0.90 | 0.90 | 1.23 | 1.14 | 0.96 | 0.91 | 0.73 | 0.59 | 0.79 | 0.76 | 0.69 | 1.39 |
| 5.45 | 1.24 | 0.76 | 0.78 | 0.83 | 0.87 | 1.22 | 1.13 | 0.99 | 0.89 | 0.77 | 0.83 | 1.03 | 0.73 | 0.72 | 1.34 |
| 5.55 | 1.21 | 0.79 | 0.73 | 0.77 | 0.90 | 1.26 | 1.19 | 1.10 | 0.93 | 1.03 | 1.01 | 0.89 | 0.87 | 0.86 | 1.45 |
| 5.65 | 1.14 | 0.83 | 0.76 | 0.77 | 0.91 | 1.21 | 1.22 | 1.12 | 0.95 | 0.84 | 0.98 | 1.16 | 1.02 | 0.77 | 1.34 |
| 5.75 | 1.09 | 0.88 | 0.76 | 0.77 | 0.88 | 1.19 | 1.24 | 1.20 | 0.99 | 0.99 | 1.09 | 0.98 | 0.96 | 1.00 | 1.57 |
| 5.85 | 1.03 | 0.93 | 0.81 | 0.75 | 0.90 | 1.15 | 1.22 | 1.19 | 0.97 | 0.81 | 1.27 | 1.25 | 1.39 | 0.86 | 1.37 |
| 5.95 | 0.96 | 0.98 | 0.82 | 0.83 | 0.92 | 1.11 | 1.19 | 1.25 | 0.97 | 1.40 | 1.30 | 1.00 | 1.23 | 0.83 | 1.07 |

At 2770 K:

| r (Å) | O–O | O–Al | O–Sc | O–Y | O–Hg | Al–Al | Al–Sc | Al–Y | Al–Hg | Sc–Sc | Sc–Y | Sc–Hg | Y–Y | Y–Hg | Hg–Hg |
| --- | --- | --- | --- | --- | --- | --- | --- | --- | --- | --- | --- | --- | --- | --- | --- |
| 1.45 | 0 | 0.03 | 0 | 0 | 0 | 0 | 0 | 0 | 0 | 0 | 0 | 0 | 0 | 0 | 0 |
| 1.55 | 0 | 0.84 | 0.01 | 0 | 0 | 0 | 0 | 0 | 0 | 0 | 0 | 0 | 0 | 0 | 0 |
| 1.65 | 0 | 4.02 | 0.06 | 0 | 0 | 0 | 0 | 0 | 0 | 0 | 0 | 0 | 0 | 0 | 0 |
| 1.75 | 0 | 6.22 | 0.67 | 0.03 | 0.03 | 0 | 0 | 0 | 0 | 0 | 0 | 0 | 0 | 0 | 0 |
| 1.85 | 0 | 5.22 | 2.07 | 0.15 | 0.13 | 0 | 0 | 0 | 0 | 0 | 0 | 0 | 0 | 0 | 0 |
| 1.95 | 0 | 3.04 | 3.41 | 0.94 | 0.42 | 0 | 0 | 0 | 0 | 0 | 0 | 0 | 0 | 0 | 0 |
| 2.05 | 0.01 | 1.64 | 4.06 | 2.18 | 0.77 | 0 | 0 | 0 | 0 | 0 | 0 | 0 | 0 | 0 | 0 |
| 2.15 | 0.07 | 0.88 | 3.20 | 3.00 | 0.88 | 0 | 0 | 0 | 0 | 0 | 0 | 0 | 0 | 0 | 0 |
| 2.25 | 0.26 | 0.52 | 2.40 | 3.15 | 0.89 | 0.02 | 0 | 0 | 0.01 | 0 | 0 | 0 | 0 | 0 | 0.10 |
| 2.35 | 0.60 | 0.35 | 1.76 | 2.62 | 0.86 | 0.09 | 0.01 | 0 | 0.01 | 0 | 0 | 0 | 0 | 0 | 1.48 |
| 2.45 | 1.10 | 0.27 | 1.23 | 2.16 | 0.75 | 0.29 | 0.07 | 0 | 0.04 | 0 | 0 | 0.04 | 0 | 0 | 3.80 |
| 2.55 | 1.58 | 0.25 | 0.86 | 1.64 | 0.77 | 0.59 | 0.13 | 0.03 | 0.08 | 0 | 0 | 0.04 | 0 | 0.04 | 5.44 |
| 2.65 | 1.99 | 0.25 | 0.73 | 1.22 | 0.71 | 1.04 | 0.45 | 0.12 | 0.17 | 0.15 | 0 | 0.11 | 0 | 0.04 | 6.86 |
| 2.75 | 2.20 | 0.26 | 0.55 | 0.93 | 0.67 | 1.41 | 0.86 | 0.33 | 0.32 | 0.13 | 0 | 0.17 | 0 | 0.13 | 6.64 |
| 2.85 | 2.25 | 0.32 | 0.43 | 0.70 | 0.68 | 1.79 | 1.34 | 0.56 | 0.44 | 0.26 | 0.06 | 0.19 | 0 | 0.31 | 5.61 |
| 2.95 | 2.08 | 0.37 | 0.42 | 0.60 | 0.68 | 1.99 | 1.90 | 1.08 | 0.65 | 0.12 | 0.12 | 0.35 | 0 | 0.35 | 4.63 |
| 3.05 | 1.91 | 0.46 | 0.40 | 0.64 | 0.67 | 2.15 | 2.01 | 1.49 | 0.80 | 0.77 | 0.38 | 0.49 | 0.11 | 0.57 | 3.48 |
| 3.15 | 1.64 | 0.55 | 0.46 | 0.49 | 0.71 | 2.31 | 2.16 | 1.84 | 0.99 | 0.82 | 0.97 | 0.64 | 0.41 | 0.90 | 3.52 |
| 3.25 | 1.35 | 0.65 | 0.48 | 0.46 | 0.68 | 2.24 | 2.21 | 1.96 | 1.05 | 0.39 | 1.16 | 0.65 | 0.58 | 0.63 | 2.90 |
| 3.35 | 1.11 | 0.76 | 0.60 | 0.55 | 0.76 | 1.93 | 2.18 | 2.10 | 1.08 | 1.09 | 2.00 | 0.86 | 0.64 | 1.18 | 2.67 |
| 3.45 | 0.92 | 0.86 | 0.66 | 0.52 | 0.72 | 1.51 | 2.11 | 2.01 | 1.13 | 0.68 | 1.80 | 0.99 | 0.95 | 1.39 | 2.72 |
| 3.55 | 0.77 | 0.99 | 0.72 | 0.61 | 0.78 | 1.16 | 1.99 | 2.14 | 1.15 | 0.82 | 1.98 | 0.95 | 1.63 | 0.97 | 2.59 |
| 3.65 | 0.71 | 1.08 | 0.87 | 0.64 | 0.79 | 0.90 | 1.75 | 1.89 | 1.15 | 1.07 | 2.03 | 0.88 | 2.22 | 1.34 | 2.28 |
| 3.75 | 0.65 | 1.17 | 1.03 | 0.75 | 0.78 | 0.72 | 1.52 | 1.68 | 1.07 | 1.08 | 2.11 | 0.85 | 1.89 | 1.18 | 2.46 |
| 3.85 | 0.65 | 1.27 | 1.04 | 0.80 | 0.80 | 0.61 | 1.25 | 1.47 | 0.97 | 0.69 | 2.34 | 0.89 | 1.30 | 1.39 | 1.86 |
| 3.95 | 0.62 | 1.34 | 1.14 | 0.88 | 0.82 | 0.61 | 0.92 | 1.24 | 0.96 | 0.59 | 1.31 | 0.86 | 1.83 | 1.26 | 2.12 |
| 4.05 | 0.65 | 1.43 | 1.21 | 0.97 | 0.90 | 0.57 | 0.80 | 1.00 | 0.92 | 0.50 | 1.49 | 0.76 | 1.42 | 1.20 | 1.69 |
| 4.15 | 0.65 | 1.48 | 1.31 | 1.09 | 0.88 | 0.59 | 0.66 | 0.93 | 0.85 | 0.47 | 1.16 | 0.92 | 1.42 | 1.20 | 2.28 |
| 4.25 | 0.68 | 1.49 | 1.33 | 1.13 | 0.96 | 0.65 | 0.72 | 0.75 | 0.81 | 0.62 | 1.16 | 0.54 | 1.47 | 1.13 | 1.64 |
| 4.35 | 0.74 | 1.46 | 1.47 | 1.20 | 0.97 | 0.70 | 0.64 | 0.66 | 0.85 | 0.11 | 0.97 | 0.67 | 1.62 | 1.08 | 1.48 |
| 4.45 | 0.80 | 1.39 | 1.47 | 1.31 | 1.01 | 0.72 | 0.65 | 0.65 | 0.84 | 0.21 | 0.98 | 0.59 | 0.83 | 1.00 | 1.47 |
| 4.55 | 0.87 | 1.28 | 1.46 | 1.28 | 1.01 | 0.80 | 0.73 | 0.63 | 0.81 | 0.40 | 0.81 | 0.50 | 0.74 | 1.12 | 1.54 |
| 4.65 | 0.94 | 1.16 | 1.37 | 1.36 | 1.02 | 0.85 | 0.76 | 0.60 | 0.79 | 0.23 | 0.80 | 0.65 | 0.66 | 1.01 | 1.52 |
| 4.75 | 1.02 | 1.03 | 1.29 | 1.39 | 1.02 | 0.89 | 0.74 | 0.65 | 0.88 | 0.50 | 0.90 | 0.56 | 0.36 | 0.94 | 1.27 |
| 4.85 | 1.10 | 0.94 | 1.17 | 1.33 | 1.02 | 0.97 | 0.84 | 0.66 | 0.85 | 0.22 | 0.97 | 0.65 | 0.30 | 0.98 | 1.39 |
| 4.95 | 1.17 | 0.86 | 1.13 | 1.27 | 1.04 | 1.03 | 0.86 | 0.68 | 0.80 | 0.46 | 0.67 | 0.57 | 0.58 | 0.86 | 1.39 |
| 5.05 | 1.22 | 0.81 | 1.08 | 1.11 | 0.98 | 1.06 | 0.91 | 0.72 | 0.89 | 0.32 | 0.72 | 0.88 | 0.64 | 0.92 | 1.33 |
| 5.15 | 1.26 | 0.76 | 0.94 | 1.10 | 0.98 | 1.14 | 0.97 | 0.80 | 0.88 | 0.31 | 0.67 | 0.58 | 0.73 | 0.81 | 1.44 |
| 5.25 | 1.26 | 0.75 | 0.85 | 0.96 | 0.98 | 1.16 | 1.08 | 0.83 | 0.90 | 0.63 | 0.96 | 0.62 | 0.74 | 0.93 | 1.50 |
| 5.35 | 1.26 | 0.75 | 0.82 | 0.94 | 0.97 | 1.20 | 1.12 | 0.93 | 0.92 | 0.57 | 0.80 | 0.69 | 0.46 | 1.15 | 1.44 |
| 5.45 | 1.24 | 0.77 | 0.79 | 0.87 | 0.92 | 1.23 | 1.18 | 1.06 | 0.92 | 0.76 | 0.77 | 0.77 | 0.86 | 0.96 | 1.00 |
| 5.55 | 1.20 | 0.80 | 0.75 | 0.81 | 0.92 | 1.21 | 1.23 | 1.08 | 1.00 | 0.66 | 0.89 | 0.80 | 0.83 | 0.93 | 1.13 |
| 5.65 | 1.16 | 0.83 | 0.77 | 0.78 | 0.90 | 1.23 | 1.24 | 1.09 | 1.03 | 0.74 | 0.96 | 0.80 | 0.77 | 0.92 | 0.97 |
| 5.75 | 1.08 | 0.87 | 0.80 | 0.81 | 0.98 | 1.20 | 1.24 | 1.19 | 0.98 | 0.65 | 1.15 | 0.98 | 0.77 | 1.23 | 0.96 |
| 5.85 | 1.03 | 0.92 | 0.82 | 0.78 | 0.92 | 1.14 | 1.24 | 1.22 | 1.03 | 0.83 | 1.31 | 0.90 | 0.86 | 1.22 | 1.03 |
| 5.95 | 0.99 | 0.96 | 0.87 | 0.76 | 0.94 | 1.08 | 1.23 | 1.18 | 1.03 | 1.21 | 1.34 | 0.91 | 0.84 | 1.07 | 0.99 |

At 3120 K:

| r (Å) | O–O | O–Al | O–Sc | O–Y | O–Hg | Al–Al | Al–Sc | Al–Y | Al–Hg | Sc–Sc | Sc–Y | Sc–Hg | Y–Y | Y–Hg | Hg–Hg |
| --- | --- | --- | --- | --- | --- | --- | --- | --- | --- | --- | --- | --- | --- | --- | --- |
| 1.45 | 0 | 0.07 | 0 | 0 | 0 | 0 | 0 | 0 | 0 | 0 | 0 | 0 | 0 | 0 | 0 |
| 1.55 | 0 | 1.06 | 0.02 | 0 | 0 | 0 | 0 | 0 | 0 | 0 | 0 | 0 | 0 | 0 | 0 |
| 1.65 | 0 | 4.15 | 0.15 | 0 | 0 | 0 | 0 | 0 | 0 | 0 | 0 | 0 | 0 | 0 | 0 |
| 1.75 | 0 | 6.00 | 0.76 | 0.05 | 0.02 | 0 | 0 | 0 | 0 | 0 | 0 | 0 | 0 | 0 | 0 |
| 1.85 | 0 | 4.96 | 2.36 | 0.28 | 0.17 | 0 | 0 | 0 | 0 | 0 | 0 | 0 | 0 | 0 | 0 |
| 1.95 | 0.01 | 3.14 | 3.31 | 1.10 | 0.54 | 0 | 0 | 0 | 0 | 0 | 0 | 0 | 0 | 0 | 0 |
| 2.05 | 0.02 | 1.75 | 3.77 | 2.21 | 0.80 | 0 | 0 | 0 | 0 | 0 | 0 | 0 | 0 | 0 | 0 |
| 2.15 | 0.09 | 0.94 | 3.06 | 3.04 | 0.88 | 0 | 0 | 0 | 0 | 0 | 0 | 0 | 0 | 0 | 0 |
| 2.25 | 0.30 | 0.61 | 2.36 | 2.96 | 0.86 | 0.03 | 0 | 0 | 0.01 | 0 | 0 | 0 | 0 | 0 | 0.05 |
| 2.35 | 0.65 | 0.38 | 1.61 | 2.63 | 0.78 | 0.13 | 0.02 | 0.01 | 0.03 | 0 | 0 | 0 | 0 | 0 | 1.27 |
| 2.45 | 1.12 | 0.32 | 1.13 | 1.96 | 0.71 | 0.33 | 0.06 | 0 | 0.10 | 0 | 0 | 0 | 0 | 0 | 2.79 |
| 2.55 | 1.57 | 0.27 | 0.91 | 1.66 | 0.77 | 0.71 | 0.14 | 0.08 | 0.12 | 0 | 0 | 0 | 0 | 0 | 4.44 |
| 2.65 | 1.91 | 0.28 | 0.68 | 1.26 | 0.77 | 1.03 | 0.48 | 0.13 | 0.25 | 0 | 0 | 0.08 | 0 | 0.07 | 5.14 |
| 2.75 | 2.10 | 0.29 | 0.60 | 1.04 | 0.63 | 1.39 | 0.79 | 0.32 | 0.35 | 0.14 | 0 | 0.28 | 0 | 0.11 | 4.59 |
| 2.85 | 2.13 | 0.32 | 0.49 | 0.78 | 0.67 | 1.72 | 1.10 | 0.74 | 0.47 | 0.26 | 0.26 | 0.55 | 0 | 0.32 | 4.70 |
| 2.95 | 2.07 | 0.40 | 0.47 | 0.70 | 0.67 | 2.01 | 1.56 | 1.16 | 0.67 | 0.85 | 0.66 | 0.39 | 0.24 | 0.30 | 4.21 |
| 3.05 | 1.88 | 0.45 | 0.48 | 0.61 | 0.70 | 2.09 | 1.91 | 1.40 | 0.79 | 0.45 | 0.67 | 0.96 | 0.12 | 0.71 | 3.87 |
| 3.15 | 1.60 | 0.55 | 0.47 | 0.55 | 0.67 | 2.24 | 2.09 | 1.78 | 0.98 | 0.74 | 1.43 | 0.77 | 0.63 | 0.66 | 3.42 |
| 3.25 | 1.37 | 0.64 | 0.51 | 0.56 | 0.74 | 2.11 | 2.18 | 2.11 | 1.13 | 1.70 | 1.63 | 0.92 | 0.70 | 0.77 | 3.45 |
| 3.35 | 1.15 | 0.75 | 0.58 | 0.54 | 0.76 | 1.87 | 2.09 | 2.16 | 1.09 | 1.13 | 1.22 | 1.08 | 0.47 | 0.87 | 2.47 |
| 3.45 | 0.97 | 0.85 | 0.65 | 0.64 | 0.73 | 1.56 | 2.06 | 2.15 | 1.16 | 0.80 | 2.26 | 1.00 | 1.50 | 1.00 | 2.74 |
| 3.55 | 0.84 | 0.97 | 0.73 | 0.60 | 0.79 | 1.20 | 1.81 | 1.99 | 1.08 | 1.67 | 2.09 | 1.15 | 1.10 | 1.23 | 2.49 |
| 3.65 | 0.75 | 1.05 | 0.79 | 0.68 | 0.77 | 0.93 | 1.65 | 1.97 | 1.04 | 0.95 | 2.09 | 0.87 | 1.35 | 0.89 | 2.25 |
| 3.75 | 0.70 | 1.14 | 0.90 | 0.75 | 0.87 | 0.77 | 1.40 | 1.67 | 1.07 | 1.05 | 2.11 | 0.92 | 1.20 | 0.84 | 1.84 |
| 3.85 | 0.67 | 1.25 | 0.97 | 0.85 | 0.82 | 0.68 | 1.13 | 1.56 | 1.04 | 1.21 | 1.53 | 0.84 | 1.56 | 1.03 | 2.11 |
| 3.95 | 0.65 | 1.33 | 1.08 | 0.92 | 0.85 | 0.62 | 0.99 | 1.30 | 0.95 | 0.81 | 1.93 | 0.91 | 1.42 | 0.81 | 2.16 |
| 4.05 | 0.66 | 1.41 | 1.24 | 1.04 | 0.84 | 0.63 | 0.86 | 1.14 | 0.96 | 0.45 | 1.51 | 0.87 | 1.35 | 0.98 | 1.95 |
| 4.15 | 0.68 | 1.44 | 1.29 | 1.13 | 0.88 | 0.61 | 0.83 | 0.98 | 0.85 | 0.86 | 1.13 | 0.86 | 0.98 | 1.01 | 1.82 |
| 4.25 | 0.70 | 1.45 | 1.32 | 1.15 | 0.92 | 0.66 | 0.73 | 0.80 | 0.84 | 0.12 | 0.99 | 0.77 | 1.00 | 0.71 | 1.76 |
| 4.35 | 0.74 | 1.43 | 1.35 | 1.29 | 0.96 | 0.68 | 0.70 | 0.77 | 0.86 | 0.50 | 1.03 | 0.83 | 0.84 | 0.89 | 1.52 |
| 4.45 | 0.79 | 1.37 | 1.42 | 1.32 | 0.97 | 0.74 | 0.65 | 0.73 | 0.85 | 0.64 | 1.09 | 0.78 | 0.80 | 0.95 | 1.52 |
| 4.55 | 0.85 | 1.27 | 1.44 | 1.36 | 0.99 | 0.78 | 0.70 | 0.69 | 0.81 | 0.30 | 0.94 | 0.62 | 0.66 | 0.76 | 1.49 |
| 4.65 | 0.93 | 1.17 | 1.37 | 1.39 | 1.00 | 0.82 | 0.75 | 0.66 | 0.84 | 0.58 | 0.73 | 0.84 | 0.68 | 0.87 | 1.42 |
| 4.75 | 1.01 | 1.06 | 1.28 | 1.37 | 0.98 | 0.89 | 0.72 | 0.65 | 0.82 | 0.51 | 0.68 | 0.74 | 0.94 | 0.57 | 1.61 |
| 4.85 | 1.06 | 0.97 | 1.18 | 1.28 | 1.00 | 0.94 | 0.87 | 0.72 | 0.78 | 0.31 | 0.70 | 0.69 | 0.36 | 0.74 | 1.53 |
| 4.95 | 1.14 | 0.90 | 1.15 | 1.24 | 0.98 | 1.02 | 0.89 | 0.76 | 0.86 | 0.56 | 0.92 | 0.82 | 0.78 | 0.62 | 1.62 |
| 5.05 | 1.18 | 0.85 | 1.08 | 1.18 | 0.99 | 1.06 | 0.87 | 0.81 | 0.85 | 0.58 | 0.74 | 0.82 | 0.33 | 0.73 | 1.42 |
| 5.15 | 1.24 | 0.79 | 1.00 | 1.10 | 0.99 | 1.10 | 1.01 | 0.80 | 0.87 | 0.52 | 0.99 | 0.72 | 0.52 | 0.70 | 1.39 |
| 5.25 | 1.24 | 0.78 | 0.88 | 0.98 | 0.97 | 1.14 | 0.99 | 0.91 | 0.90 | 0.88 | 0.93 | 1.03 | 0.65 | 0.67 | 1.53 |
| 5.35 | 1.24 | 0.77 | 0.83 | 0.96 | 0.92 | 1.18 | 1.10 | 0.97 | 0.93 | 0.66 | 0.72 | 0.81 | 0.66 | 0.82 | 1.12 |
| 5.45 | 1.22 | 0.78 | 0.81 | 0.92 | 0.93 | 1.19 | 1.12 | 1.00 | 0.94 | 0.82 | 1.35 | 0.94 | 0.46 | 0.75 | 1.48 |
| 5.55 | 1.19 | 0.81 | 0.82 | 0.88 | 0.91 | 1.22 | 1.15 | 1.10 | 0.96 | 0.89 | 0.96 | 0.75 | 0.65 | 0.74 | 1.25 |
| 5.65 | 1.15 | 0.83 | 0.85 | 0.82 | 0.91 | 1.21 | 1.24 | 1.14 | 0.96 | 0.99 | 1.16 | 0.96 | 0.53 | 0.82 | 1.39 |
| 5.75 | 1.10 | 0.87 | 0.79 | 0.83 | 0.91 | 1.16 | 1.24 | 1.15 | 0.96 | 0.70 | 0.97 | 0.82 | 1.05 | 0.98 | 1.23 |
| 5.85 | 1.05 | 0.91 | 0.85 | 0.89 | 0.91 | 1.17 | 1.17 | 1.17 | 1.05 | 0.86 | 1.22 | 0.94 | 0.80 | 1.01 | 1.19 |
| 5.95 | 0.99 | 0.95 | 0.83 | 0.82 | 0.94 | 1.11 | 1.19 | 1.23 | 1.06 | 1.43 | 1.20 | 0.94 | 0.83 | 0.84 | 1.12 |

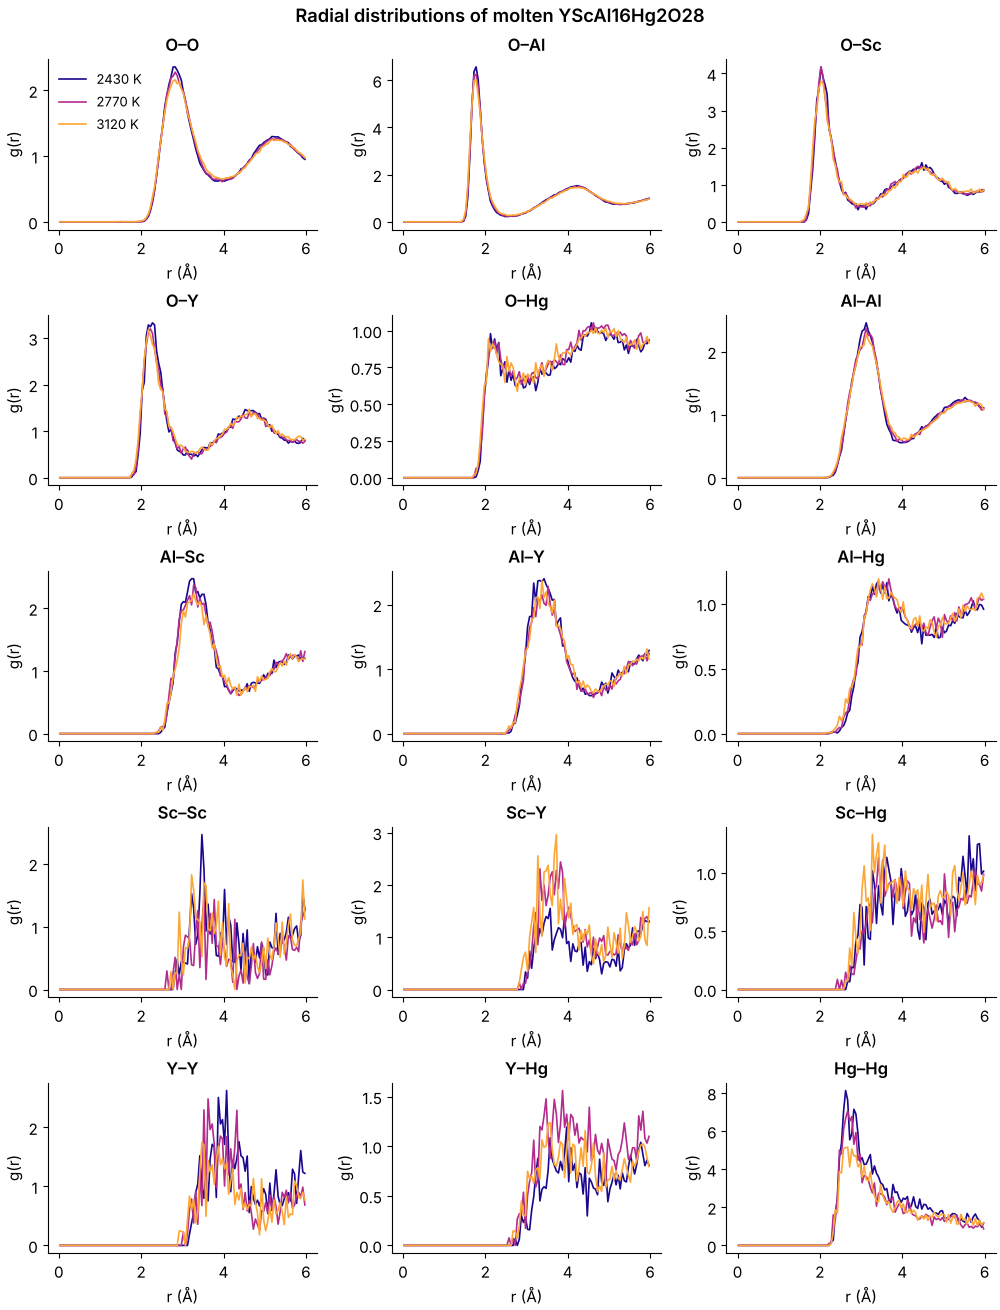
The radial distribution of each pair of elements in molten YScAl16Hg2O28, at 2430, 2770 and 3120 K.

The number of neighbours is the integral of 4πr²ρ g(r) out to the minimum after the first peak, on the finer steps. A peak under 0.8 doesn't count, and a pair is left out unless g(r), smoothed, then falls to under 1 and under 0.6 of the peak within the range gathered.

| T (K) | Pair | Peak (Å) | Height | Minimum (Å) | Of the second round the first | Of the first round the second |
| --- | --- | --- | --- | --- | --- | --- |
| 2430 | O–O | 2.83 | 2.4 | 3.90 | 11.17 | 11.17 |
| 2770 | O–O | 2.83 | 2.3 | 4.00 | 11.44 | 11.44 |
| 3120 | O–O | 2.83 | 2.2 | 4.00 | 11.18 | 11.18 |
| 2430 | O–Al | 1.78 | 6.6 | 2.60 | 2.55 | 4.46 |
| 2770 | O–Al | 1.78 | 6.2 | 2.65 | 2.55 | 4.46 |
| 3120 | O–Al | 1.78 | 6.0 | 2.65 | 2.52 | 4.40 |
| 2430 | O–Sc | 2.02 | 4.2 | 3.05 | 0.22 | 6.03 |
| 2770 | O–Sc | 2.02 | 4.2 | 3.00 | 0.21 | 5.79 |
| 3120 | O–Sc | 2.02 | 3.8 | 3.00 | 0.20 | 5.55 |
| 2430 | O–Y | 2.27 | 3.3 | 3.30 | 0.25 | 7.06 |
| 2770 | O–Y | 2.23 | 3.2 | 3.25 | 0.24 | 6.62 |
| 3120 | O–Y | 2.18 | 3.2 | 3.30 | 0.24 | 6.75 |
| 2430 | Al–Al | 3.12 | 2.5 | 4.05 | 7.09 | 7.09 |
| 2770 | Al–Al | 3.12 | 2.4 | 4.10 | 7.12 | 7.12 |
| 3120 | Al–Al | 3.12 | 2.3 | 4.10 | 6.94 | 6.94 |
| 2430 | Al–Sc | 3.28 | 2.5 | 4.20 | 0.57 | 9.06 |
| 2770 | Al–Sc | 3.28 | 2.4 | 4.40 | 0.60 | 9.53 |
| 3120 | Al–Sc | 3.28 | 2.2 | 4.45 | 0.57 | 9.12 |
| 2430 | Al–Y | 3.43 | 2.4 | 4.60 | 0.68 | 10.90 |
| 2770 | Al–Y | 3.53 | 2.3 | 4.65 | 0.64 | 10.20 |
| 3120 | Al–Y | 3.38 | 2.4 | 4.70 | 0.66 | 10.59 |
| 2430 | Sc–Sc | 3.48 | 2.5 | 3.90 | 0.24 | 0.24 |
| 2770 | Sc–Sc | 3.78 | 1.4 | 4.45 | 0.27 | 0.27 |
| 3120 | Sc–Sc | 3.23 | 1.8 | 4.30 | 0.31 | 0.31 |
| 2430 | Sc–Y | 3.58 | 1.6 | 4.90 | 0.49 | 0.49 |
| 2770 | Sc–Y | 3.83 | 2.4 | 5.10 | 0.83 | 0.83 |
| 3120 | Sc–Y | 3.73 | 3.0 | 4.85 | 0.73 | 0.73 |
| 2430 | Sc–Hg | 3.62 | 1.1 | 4.45 | 0.65 | 0.32 |
| 2770 | Sc–Hg | 3.43 | 1.1 | 4.55 | 0.69 | 0.34 |
| 2430 | Y–Y | 4.08 | 2.6 | 4.85 | 0.72 | 0.72 |
| 2770 | Y–Y | 3.62 | 2.5 | 4.85 | 0.62 | 0.62 |
| 3120 | Y–Y | 3.48 | 1.7 | 5.10 | 0.58 | 0.58 |
| 2430 | Y–Hg | 3.98 | 1.2 | 4.50 | 0.62 | 0.31 |
| 3120 | Y–Hg | 3.58 | 1.2 | 4.80 | 0.93 | 0.47 |

## Diffusion

The mean squared displacement of O, in Å²:

| Time (ps) | 2430 K | 2770 K | 3120 K |
| --- | --- | --- | --- |
| 0.1 | 0.49 | 0.58 | 0.71 |
| 0.2 | 0.66 | 0.83 | 1.10 |
| 0.3 | 0.78 | 1.02 | 1.42 |
| 0.4 | 0.89 | 1.19 | 1.72 |
| 0.7 | 1.21 | 1.71 | 2.62 |
| 1.2 | 1.69 | 2.50 | 4.02 |
| 1.9 | 2.34 | 3.59 | 5.97 |
| 3.1 | 3.43 | 5.40 | 9.29 |
| 5.0 | 5.13 | 8.31 | 14.56 |
| 7.5 | 7.35 | 12.19 | 21.38 |
| 10.0 | 9.60 | 16.16 | 27.68 |
| 12.5 | 11.84 | 20.06 | 34.41 |
| 15.0 | 14.11 | 23.75 | 40.54 |
| 17.5 | 16.51 | 27.65 | 47.49 |
| 20.0 | 18.98 | 31.50 | 53.19 |

The mean squared displacement of Al, in Å²:

| Time (ps) | 2430 K | 2770 K | 3120 K |
| --- | --- | --- | --- |
| 0.1 | 0.35 | 0.42 | 0.53 |
| 0.2 | 0.50 | 0.64 | 0.86 |
| 0.3 | 0.60 | 0.80 | 1.13 |
| 0.4 | 0.69 | 0.94 | 1.38 |
| 0.7 | 0.95 | 1.36 | 2.11 |
| 1.2 | 1.35 | 2.03 | 3.27 |
| 1.9 | 1.88 | 2.93 | 4.85 |
| 3.1 | 2.73 | 4.44 | 7.59 |
| 5.0 | 4.00 | 6.74 | 11.88 |
| 7.5 | 5.70 | 9.69 | 17.44 |
| 10.0 | 7.34 | 12.62 | 22.93 |
| 12.5 | 8.97 | 15.39 | 28.55 |
| 15.0 | 10.42 | 18.08 | 33.93 |
| 17.5 | 12.11 | 20.72 | 39.01 |
| 20.0 | 13.48 | 23.51 | 44.51 |

The mean squared displacement of Sc, in Å²:

| Time (ps) | 2430 K | 2770 K | 3120 K |
| --- | --- | --- | --- |
| 0.1 | 0.40 | 0.46 | 0.57 |
| 0.2 | 0.58 | 0.73 | 0.96 |
| 0.3 | 0.70 | 0.92 | 1.27 |
| 0.4 | 0.80 | 1.10 | 1.56 |
| 0.7 | 1.10 | 1.61 | 2.41 |
| 1.2 | 1.55 | 2.40 | 3.77 |
| 1.9 | 2.15 | 3.42 | 5.51 |
| 3.1 | 3.14 | 4.99 | 8.20 |
| 5.0 | 4.38 | 7.40 | 12.22 |
| 7.5 | 5.87 | 10.65 | 18.09 |
| 10.0 | 7.13 | 14.22 | 23.23 |
| 12.5 | 8.61 | 17.15 | 28.56 |
| 15.0 | 9.54 | 19.95 | 32.11 |
| 17.5 | 10.12 | 23.00 | 37.68 |
| 20.0 | 11.33 | 24.10 | 44.34 |

The mean squared displacement of Y, in Å²:

| Time (ps) | 2430 K | 2770 K | 3120 K |
| --- | --- | --- | --- |
| 0.1 | 0.35 | 0.42 | 0.49 |
| 0.2 | 0.60 | 0.79 | 0.98 |
| 0.3 | 0.71 | 0.98 | 1.31 |
| 0.4 | 0.81 | 1.15 | 1.61 |
| 0.7 | 1.07 | 1.68 | 2.42 |
| 1.2 | 1.56 | 2.45 | 3.71 |
| 1.9 | 2.26 | 3.47 | 5.55 |
| 3.1 | 3.34 | 5.07 | 8.87 |
| 5.0 | 4.88 | 7.67 | 13.28 |
| 7.5 | 6.79 | 10.50 | 19.33 |
| 10.0 | 8.48 | 12.56 | 24.77 |
| 12.5 | 10.54 | 14.65 | 29.90 |
| 15.0 | 12.14 | 17.28 | 34.01 |
| 17.5 | 13.89 | 20.19 | 40.92 |
| 20.0 | 15.03 | 21.48 | 43.27 |

The mean squared displacement of Hg, in Å²:

| Time (ps) | 2430 K | 2770 K | 3120 K |
| --- | --- | --- | --- |
| 0.1 | 0.25 | 0.30 | 0.33 |
| 0.2 | 0.80 | 0.94 | 1.09 |
| 0.3 | 1.41 | 1.70 | 2.01 |
| 0.4 | 2.00 | 2.43 | 2.96 |
| 0.7 | 3.38 | 4.25 | 5.49 |
| 1.2 | 5.03 | 6.51 | 8.89 |
| 1.9 | 7.21 | 9.05 | 13.16 |
| 3.1 | 10.28 | 12.82 | 19.37 |
| 5.0 | 14.60 | 17.70 | 27.40 |
| 7.5 | 19.41 | 22.81 | 37.31 |
| 10.0 | 24.54 | 26.61 | 44.87 |
| 12.5 | 28.29 | 31.20 | 53.45 |
| 15.0 | 32.48 | 34.43 | 63.92 |
| 17.5 | 35.85 | 37.38 | 75.44 |
| 20.0 | 39.77 | 39.66 | 82.25 |

D is a sixth of the slope between a tenth and four tenths of the run, with an error from resampling the atoms. The table has it in 10⁻⁵ cm²/s, which is a tenth of an Å²/ps.

| Element | 2430 K | 2770 K | 3120 K |
| --- | --- | --- | --- |
| O | 1.53 ± 0.07 | 2.57 ± 0.11 | 4.31 ± 0.19 |
| Al | 1.06 ± 0.06 | 1.85 ± 0.09 | 3.62 ± 0.20 |
| Sc | 0.76 ± 0.24 | 1.92 ± 0.34 | 3.44 ± 0.83 |
| Y | 1.15 ± 0.18 | 1.56 ± 0.43 | 3.39 ± 1.34 |
| Hg | 2.77 ± 0.40 | 2.45 ± 0.53 | 6.19 ± 1.53 |

## Ionic conductivity

If the ions moved independently with their nominal charges, σ would be Σ N q² D / (V kT), which is 16.02 S/cm when q is in e, D in Å²/ps, V in Å³ and kT in eV. At 2430 K that is 16.02 × (224 × 2² × 0.1533 + 128 × 3² × 0.1056 + 8 × 3² × 0.0756 + 8 × 3² × 0.1151 + 16 × 1² × 0.2770)/(4982 × 0.2094) = 4.26 S/cm. Ions that are bound in a complex move together and carry less. So the second value uses the growth of the squared total dipole, Σ q r, between 1 and 3 ps, in the place of 6 t Σ N q² D. Its error is from five blocks.

| T (K) | Independent (S/cm) | Dipole's growth over 6 t V (e²/Å ps) | Together (S/cm) |
| --- | --- | --- | --- |
| 2430 | 4.26 ± 0.15 | 4.01e-2 ± 6.32e-3 | 3.07 ± 0.48 |
| 2770 | 6.19 ± 0.19 | 7.35e-2 ± 1.80e-2 | 4.94 ± 1.21 |
| 3120 | 9.70 ± 0.35 | 8.73e-2 ± 1.52e-2 | 5.20 ± 0.90 |

## Viscosity

The viscosity is V/kT times the integral of a shear stress's correlation with itself. Five independent shear stresses were followed, each in two halves of the run, and the error is the standard error of those ten. The table has the integral in mPa s against its upper limit.

| Limit (ps) | 2430 K | 2770 K | 3120 K |
| --- | --- | --- | --- |
| 0.2 | 5.70 ± 0.49 | 4.95 ± 0.17 | 3.54 ± 0.23 |
| 0.4 | 8.84 ± 0.89 | 7.07 ± 0.35 | 4.55 ± 0.41 |
| 0.6 | 11.19 ± 1.23 | 8.46 ± 0.56 | 4.89 ± 0.53 |
| 0.8 | 13.17 ± 1.56 | 9.40 ± 0.81 | 4.94 ± 0.56 |
| 1.0 | 14.61 ± 1.80 | 9.97 ± 1.01 | 4.92 ± 0.63 |
| 1.2 | 15.65 ± 2.03 | 10.35 ± 1.17 | 4.89 ± 0.65 |
| 1.4 | 16.53 ± 2.22 | 10.55 ± 1.32 | 4.88 ± 0.67 |
| 1.6 | 17.17 ± 2.38 | 10.70 ± 1.54 | 4.79 ± 0.68 |
| 1.8 | 17.79 ± 2.50 | 10.87 ± 1.76 | 4.95 ± 0.78 |
| 2.0 | 18.26 ± 2.68 | 10.91 ± 2.02 | 5.11 ± 0.81 |
| 2.2 | 18.61 ± 2.97 | 11.16 ± 2.34 | 5.19 ± 0.79 |
| 2.4 | 18.88 ± 3.20 | 11.51 ± 2.60 | 5.12 ± 0.74 |
| 2.6 | 19.37 ± 3.47 | 11.53 ± 2.82 | 4.64 ± 0.68 |
| 2.8 | 19.68 ± 3.75 | 11.60 ± 3.02 | 4.25 ± 0.63 |
| 3.0 | 20.12 ± 4.00 | 11.68 ± 3.12 | 4.04 ± 0.66 |
| 3.2 | 20.60 ± 4.18 | 11.44 ± 3.17 | 4.05 ± 0.76 |
| 3.4 | 21.08 ± 4.39 | 11.26 ± 3.16 | 3.98 ± 0.66 |
| 3.6 | 21.74 ± 4.62 | 11.14 ± 3.21 | 3.82 ± 0.63 |
| 3.8 | 22.15 ± 4.84 | 10.95 ± 3.23 | 3.79 ± 0.61 |
| 4.0 | 22.26 ± 5.11 | 10.73 ± 3.17 | 3.87 ± 0.65 |

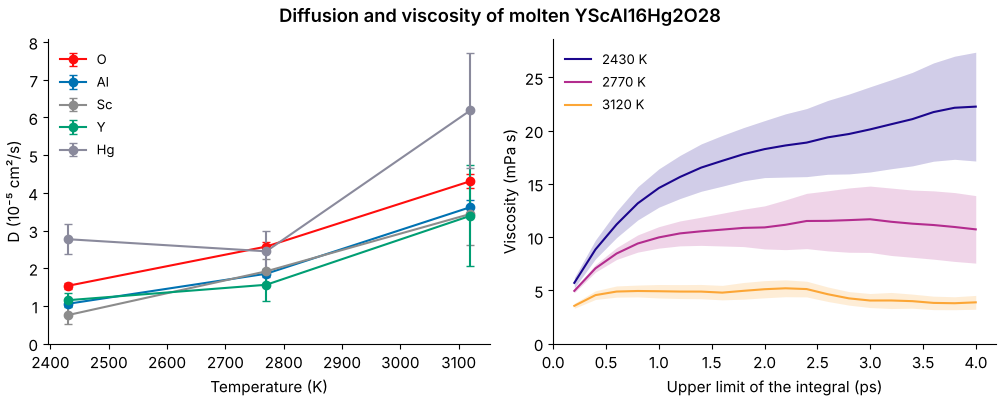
Each element's diffusion coefficient in molten YScAl16Hg2O28 against temperature (left), and the Green–Kubo integral of its shear stress with its standard error (right). Its noise grows with the limit, so a viscosity is read from the first stretch that rises by under 15%, if there is one, and leaves out any later drift.

Noise grows with the limit, so the value taken is the mean over the first stretch, from 0.6, 1, 1.4 or 2 ps to twice that, in which the integral rises by under 15%. Half that stretch's change is added to its error in quadrature. Failing such a stretch the last is used, and gives only a lower limit if the rise is larger than the error. At 2430 K it is 20.25 ± 4.40 mPa s, from 2 to 4 ps. At 2770 K it is 10.56 ± 1.54 mPa s, from 1 to 2 ps. At 3120 K it is 4.91 ± 0.59 mPa s, from 0.6 to 1.2 ps.
